# Growing a film: the amorphous limit and substrates: RbVPo3, polymorph S50

The nominal charges in RbVPo3 are Rb +1, V +5 and Po -2.

Five copies of S1, of 100 atoms each, were melted in the learned potential at 2500 K, which is superheated and no melting point, and held there for 4 ps. Each liquid was relaxed as it stood, and also cooled from 1875 to 500 K at 85.9 K/ps and then relaxed.

To melt it, the crystal was expanded and heated in steps. The slowest element's mean square displacement in each step, as the median of the five, and then in each held liquid over its second half:
```
1200 K  0.72 Å²
1600 K  1.64 Å²
2000 K  3.67 Å²
2500 K  5.64 Å²
in the liquids: 8.0 7.0 12.4 9.6 9.8 Å²
```

Energies in meV/atom at 0 K. Strongest Bragg peak (S1 has 0.97; above 0.5 not counted as a glass). Share of the nominal anions bonded to another one.
```
melt  quench   E - E(S1)  V/V(S1)  Bragg peak  paired anions
   1  at once      +84.5     1.07        0.17           0.75
   2  at once      +76.3     1.07        0.18           0.77
   3  at once      +77.8     1.07        0.17           0.80
   4  at once      +81.9     1.07        0.15           0.78
   5  at once      +94.3     1.12        0.13           0.80
   1  cooled       +44.1     1.07        0.17           0.77
   2  cooled       +48.3     1.08        0.17           0.67
   3  cooled       +63.6     1.10        0.20           0.67
   4  cooled       +63.9     1.08        0.20           0.80
   5  cooled       +47.9     1.07        0.17           0.85
at once: 5 glasses, lowest +76.3, mean +83.0, standard deviation 7.1
cooled: 5 glasses, lowest +44.1, mean +53.6, standard deviation 9.4
```

The samples are small and were cooled in picoseconds, so a real amorphous film would lie lower, and the limit is an upper bound. The standard deviation is between melts, and leaves out the error of the potential. Only lattices were compared, with nothing calculated of the interface or of reactions at it. Matches in large cells often arise by chance. The glasses have more bonds between anions than the crystal, so they aren't quite the same compound in another arrangement.

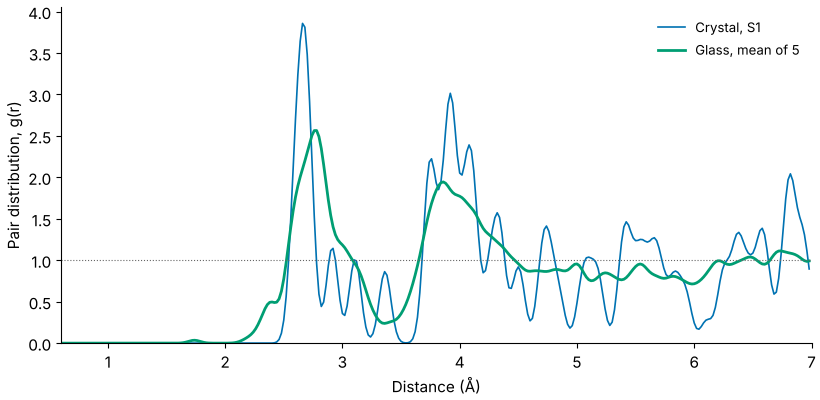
The pair distribution of all atoms in S1 and in the cooled glasses, broadened by 0.05 Å.

Each close polymorph's matches follow. Planes are indexed in the conventional cell on the first line, and a positive strain stretches the film.

```
S24: P1, a b c 10.123 14.622 15.317, angles 96.4 103.9 106.1, from DFT
substrates that match: 0 of 29
```

```
S9: P1, a b c 7.555 9.605 11.242, angles 96.4 106.3 106.9, from DFT
substrate  face        film plane  cells, film:substrate  area (Å²)  film's strains (%)
SrTiO3     (1 1 0)     (1 0 -1)                      1:5      107.4  +1.70 -1.17
ZnO        (0 0 0 1)   (1 0 -1)                     1:12      108.5  +1.94 -0.40
GaP        (1 1 0)     (1 0 -1)                      1:5      104.6  +0.37 -2.47
Si         (1 1 0)     (1 0 -1)                      1:5      104.4  +0.29 -2.55
CaF2       (1 1 0)     (1 0 -1)                      1:5      103.6  -0.11 -2.94
substrates that match: 5 of 29
```

```
S5: P1, a b c 7.577 10.565 10.572, angles 92.3 110.7 110.0, from DFT
substrate  face        film plane  cells, film:substrate  area (Å²)  film's strains (%)
Au         (1 1 1)     (1 0 0)                      1:15      109.3  -0.94 -1.10
BaF2       (1 1 0)     (1 -1 0)                      1:4      107.5  +2.22 -2.71
MgO        (1 1 1)     (1 0 0)                      1:15      113.8  +1.08 +0.92
substrates that match: 3 of 29
```

```
S11: P1, a b c 7.559 9.465 11.388, angles 96.4 106.1 107.4, from DFT
substrate  face        film plane  cells, film:substrate  area (Å²)  film's strains (%)
MgO        (0 0 1)     (1 0 -1)                     1:12      105.2  +0.62 -1.87
Cu         (1 1 1)     (1 -1 0)                     1:20      109.8  +1.42 -1.95
SrTiO3     (1 1 0)     (1 0 -1)                      1:5      107.4  +2.13 -1.28
InP        (0 0 1)     (1 0 -1)                      1:6      104.0  +0.04 -2.44
GaP        (1 1 0)     (1 0 -1)                      1:5      104.6  +0.79 -2.58
Si         (1 1 0)     (1 0 -1)                      1:5      104.4  +0.70 -2.66
substrates that match: 7 of 29, the first 6 shown
```

```
S2: C2, a b c 17.511 7.647 12.724, angles 90.0 118.7 90.0, from DFT
substrate  face        film plane  cells, film:substrate  area (Å²)  film's strains (%)
CaF2       (0 0 1)     (2 0 -1)                      1:6       87.9  +0.13 +0.10
Si         (0 0 1)     (2 0 -1)                      1:6       88.6  +0.54 +0.51
GaP        (0 0 1)     (2 0 -1)                      1:6       88.8  +0.62 +0.59
LaAlO3     (0 1 -1 2)  (2 0 -1)                      1:3       85.8  -1.02 -1.19
SrTiO3     (0 0 1)     (2 0 -1)                      1:6       91.1  +1.96 +1.93
MgO        (0 0 1)     (1 1 0)                      1:12      105.2  -1.25 -2.42
substrates that match: 10 of 29, the first 6 shown
```

```
S17: P1, a b c 7.890 7.950 17.067, angles 100.8 92.1 118.9, from DFT
substrate  face        film plane  cells, film:substrate  area (Å²)  film's strains (%)
GaAs       (1 1 1)     (0 0 1)                       1:4       55.3  +1.55 -0.91
CdTe       (1 1 1)     (0 0 1)                       1:3       55.3  +1.55 -0.91
Ge         (1 1 1)     (0 0 1)                       1:4       55.4  +1.64 -0.83
MgO        (1 1 1)     (0 0 1)                       1:7       53.1  -0.45 -2.86
substrates that match: 4 of 29
```

```
S8: P1, a b c 7.912 13.726 17.196, angles 104.9 90.1 90.1, from DFT
substrate  face        film plane  cells, film:substrate  area (Å²)  film's strains (%)
MgO        (1 1 1)     (0 0 1)                      1:14      106.3  -0.94 -1.22
GaP        (1 1 1)     (0 0 1)                       1:8      102.5  -2.72 -2.99
GaAs       (1 1 1)     (0 0 1)                       1:8      110.6  +1.04 +0.76
CdTe       (1 1 1)     (0 0 1)                       1:6      110.6  +1.04 +0.76
Ge         (1 1 1)     (0 0 1)                       1:8      110.7  +1.13 +0.84
SiC        (0 0 0 1)   (0 0 1)                      1:14      114.6  +2.86 +2.57
substrates that match: 6 of 29
```

```
S4: P1, a b c 7.870 7.919 17.511, angles 99.9 91.1 119.5, from DFT
substrate  face        film plane  cells, film:substrate  area (Å²)  film's strains (%)
GaAs       (1 1 1)     (0 0 1)                       1:4       55.3  +1.57 +0.33
CdTe       (1 1 1)     (0 0 1)                       1:3       55.3  +1.57 +0.33
MgO        (1 1 1)     (0 0 1)                       1:7       53.1  -0.42 -1.64
Ge         (1 1 1)     (0 0 1)                       1:4       55.4  +1.66 +0.42
substrates that match: 4 of 29
```

```
S6: P-1, a b c 6.486 7.345 7.700, angles 85.8 87.7 78.1, from DFT
substrate  face        film plane  cells, film:substrate  area (Å²)  film's strains (%)
Cu         (1 1 1)     (1 1 0)                      1:12       65.9  +0.81 -2.81
BaF2       (1 1 1)     (1 1 0)                       1:4       65.8  +0.78 -2.83
MgO        (1 1 0)     (0 1 0)                       2:8       99.2  -0.02 -0.63
TiO2       (1 1 0)     (0 0 1)                       2:5       95.6  +2.62 -0.03
MgF2       (1 1 0)     (0 1 0)                       2:5       98.4  +1.51 -2.83
Pt         (1 1 1)     (1 0 0)                      2:17      113.6  +2.34 -1.60
substrates that match: 6 of 29
```

```
S1: P-1, a b c 6.494 7.726 8.099, angles 70.5 81.3 76.3, from DFT
substrate  face        film plane  cells, film:substrate  area (Å²)  film's strains (%)
Cu         (1 1 1)     (0 1 1)                      1:11       60.4  +2.77 -0.76
MgO        (1 1 1)     (0 0 1)                      2:13       98.7  +2.11 -0.88
CaF2       (1 1 0)     (0 1 0)                       2:5      103.6  +2.27 -2.59
Si         (1 1 0)     (0 1 0)                       2:5      104.4  +2.68 -2.19
GaP        (1 1 0)     (0 1 0)                       2:5      104.6  +2.76 -2.11
Au         (1 1 1)     (0 0 1)                      2:13       94.8  +0.07 -2.86
substrates that match: 8 of 29, the first 6 shown
```

Those substrates' conventional cells, in Å, as relaxed in r²SCAN+rVV10:
```
Ge       Fd-3m     5.654 5.654 5.654
GaAs     F-43m     5.649 5.649 5.649
KTaO3    Pm-3m     3.982 3.982 3.982
LiF      Fm-3m     3.977 3.977 3.977
NaCl     Fm-3m     5.551 5.551 5.551
SiC      P6_3mc    3.074 3.074 10.063
SrTiO3   Pm-3m     3.897 3.897 3.897
ZnO      P6_3mc    3.231 3.231 5.201
GaP      F-43m     5.439 5.439 5.439
Si       Fd-3m     5.434 5.434 5.434
CaF2     Fm-3m     5.413 5.413 5.413
Au       Fm-3m     4.103 4.103 4.103
BaF2     Fm-3m     6.166 6.166 6.166
MgO      Fm-3m     4.187 4.187 4.187
Cu       Fm-3m     3.561 3.561 3.561
InP      F-43m     5.887 5.887 5.887
LaAlO3   R-3c      5.351 5.351 13.075
CdTe     F-43m     6.523 6.523 6.523
TiO2     P4_2/mnm  4.583 4.583 2.951
MgF2     P4_2/mnm  4.595 4.595 3.030
Pt       Fm-3m     3.929 3.929 3.929
```
